# The Hubbard U: USb3Ir2, polymorph F1

USb3Ir2 is treated as an alloy, with no charges.

Semilocal functionals spread the electrons of a partly filled d or f shell too far, because each electron partly repels itself. DFT+U adds a penalty on fractional occupations of that shell, and its strength U has to come from somewhere. Here it is calculated in VASP 6.6.1 with r²SCAN.

The structure is state F1-1 of polymorph F1. These are its lattice vectors in Å, and its atoms with their fractional coordinates:

```
   0.0030    0.0000   -7.1839
  -9.1799    0.0000    0.0000
  -4.5899    7.9630    0.0000
1 Sb 0.8357 0.0529 0.3283
2 Sb 0.3347 0.8855 0.4122
3 Sb 0.6936 0.6417 0.4124
4 Sb 0.6926 0.8865 0.6721
5 Sb 0.1926 0.5586 0.3279
6 Sb 0.3359 0.6415 0.9171
7 Sb 0.8359 0.5586 0.0829
8 Sb 0.6927 0.3809 0.9170
9 Sb 0.3357 0.3812 0.6717
10 Sb 0.1936 0.0541 0.5876
11 Sb 0.8347 0.2977 0.5878
12 Sb 0.1927 0.2979 0.0830
13 Ir 0.0148 0.8185 0.8474
14 Ir 0.0138 0.2731 0.8477
15 Ir 0.5140 0.1185 0.7022
16 Ir 0.0140 0.8208 0.2978
17 Ir 0.5138 0.1208 0.1523
18 Ir 0.5148 0.6659 0.1526
19 Ir 0.0142 0.3035 0.3326
20 Ir 0.5142 0.6361 0.6674
21 U 0.7648 0.9696 0.0002
22 U 0.5142 0.3028 0.3343
23 U 0.0142 0.6371 0.6657
24 U 0.2648 0.9698 0.9998
```

## The U that matches a hybrid functional

A hybrid functional removes part of the same self-interaction error as a U does, with no parameter for each element. So one way to fix U is to ask at which value r²SCAN+U leaves the same moment on the open shell as HSE06 does. That moment measures how far the shell's electrons are shared with its neighbours. All these runs have the cell of 24 atoms, a 2×2×2 k-mesh and a cutoff of 500 eV, so that they can be compared directly. The U has Dudarev's form, in which it stands for U − J. Every run starts from the orbitals at U = 4 eV, directly or through its neighbours in U, and is restarted if it doesn't settle, sometimes from free atoms. The inputs shown are excerpts, and the cycles shown are the last start's last. HSE06 has PRECFOCK = Fast. In the tables of moments, ion 21 is U, ion 22 is U, ion 23 is U, ion 24 is U.

### r²SCAN+U at U = 0 eV

```
DAV:  22    -0.106422461109E+04   -0.37738E-03   -0.29173E-03  5595   0.211E-01    0.115E-01
DAV:  23    -0.106422477222E+04   -0.16113E-03   -0.11134E-03  4695   0.198E-01
   1 F= -.10642248E+04 E0= -.10641844E+04  d E =-.806918E-01  mag=    -0.5848

 magnetization (x)
# of ion       s       p       d       f       tot
   21       -0.033   0.006  -0.142  -2.145  -2.314
   22        0.011  -0.019   0.041   2.321   2.354
   23        0.011  -0.019   0.041   2.321   2.354
   24       -0.033   0.006  -0.142  -2.145  -2.314
```

| Spin | Highest filled level (eV) | Lowest empty level (eV) |
| --- | --- | --- |
| 1 | 8.8699 | 8.8714 |
| 2 | 8.8226 | 8.8754 |

The number of filled bands differs between k-points. A band crosses the Fermi level on this mesh, so there is no gap.

### r²SCAN+U at U = 2 eV

```
DAV:  38    -0.106130694782E+04   -0.40748E-03   -0.23471E-03  5475   0.206E-01    0.674E-02
DAV:  39    -0.106130697936E+04   -0.31546E-04   -0.87212E-04  4755   0.200E-01
   1 F= -.10613070E+04 E0= -.10612857E+04  d E =-.425237E-01  mag=    -0.1483

 magnetization (x)
# of ion       s       p       d       f       tot
   21       -0.034   0.010  -0.115  -2.496  -2.635
   22        0.016  -0.018   0.069   2.696   2.762
   23        0.016  -0.018   0.069   2.696   2.762
   24       -0.034   0.010  -0.115  -2.496  -2.635
```

| Spin | Highest filled level (eV) | Lowest empty level (eV) |
| --- | --- | --- |
| 1 | 8.6389 | 8.7930 |
| 2 | 8.7680 | 8.8261 |

The number of filled bands differs between k-points. A band crosses the Fermi level on this mesh, so there is no gap.

### r²SCAN+U at U = 4 eV

```
ENCUT = 500
LASPH = True
LMAXMIX = 6
EDIFF = 0.00024000000000000003
ISMEAR = 0
SIGMA = 0.1
ISPIN = 2
LDAU = True
LDAUTYPE = 2
LDAUL = -1 -1 3
LDAUU = 0 0 4
LDAUJ = 0 0 0
METAGGA = R2SCAN
ISTART = 0
ICHARG = 2
```

```
DAV:  34    -0.105947736257E+04    0.44765E-03   -0.28311E-03  5925   0.247E-01    0.888E-02
DAV:  35    -0.105947728700E+04    0.75572E-04   -0.35621E-04  4365   0.163E-01
   1 F= -.10594773E+04 E0= -.10594610E+04  d E =-.326448E-01  mag=    -0.2370

 magnetization (x)
# of ion       s       p       d       f       tot
   21       -0.029   0.008  -0.108  -2.752  -2.882
   22        0.015  -0.017   0.071   2.834   2.903
   23        0.015  -0.017   0.071   2.834   2.903
   24       -0.029   0.008  -0.108  -2.752  -2.882
```

| Spin | Highest filled level (eV) | Lowest empty level (eV) |
| --- | --- | --- |
| 1 | 8.5882 | 8.7923 |
| 2 | 8.7787 | 8.8165 |

The number of filled bands differs between k-points. A band crosses the Fermi level on this mesh, so there is no gap.

### r²SCAN+U at U = 6 eV

```
DAV:  11    -0.105846227013E+04   -0.43413E-03   -0.10061E-03  5040   0.188E-01    0.600E-02
DAV:  12    -0.105846249095E+04   -0.22082E-03   -0.32156E-04  4395   0.131E-01
   1 F= -.10584625E+04 E0= -.10584468E+04  d E =-.313886E-01  mag=    -0.2194

 magnetization (x)
# of ion       s       p       d       f       tot
   21       -0.029   0.008  -0.106  -2.871  -2.999
   22        0.016  -0.016   0.080   2.918   2.999
   23        0.016  -0.016   0.080   2.918   2.999
   24       -0.029   0.008  -0.106  -2.871  -2.999
```

| Spin | Highest filled level (eV) | Lowest empty level (eV) |
| --- | --- | --- |
| 1 | 8.8049 | 8.8804 |
| 2 | 8.7928 | 8.8370 |

The number of filled bands differs between k-points. A band crosses the Fermi level on this mesh, so there is no gap.

### r²SCAN+U at U = 8 eV

```
DAV:  10    -0.105790657888E+04   -0.32596E-03   -0.20088E-03  5175   0.292E-01    0.616E-02
DAV:  11    -0.105790680609E+04   -0.22721E-03   -0.50596E-04  4470   0.158E-01
   1 F= -.10579068E+04 E0= -.10578912E+04  d E =-.311841E-01  mag=    -0.1996

 magnetization (x)
# of ion       s       p       d       f       tot
   21       -0.029   0.007  -0.107  -2.963  -3.091
   22        0.017  -0.014   0.089   2.991   3.083
   23        0.017  -0.014   0.089   2.991   3.083
   24       -0.029   0.007  -0.107  -2.963  -3.091
```

| Spin | Highest filled level (eV) | Lowest empty level (eV) |
| --- | --- | --- |
| 1 | 8.8140 | 8.8791 |
| 2 | 8.8034 | 8.8521 |

The number of filled bands differs between k-points. A band crosses the Fermi level on this mesh, so there is no gap.

### r²SCAN+U at U = 10 eV

```
DAV:   7    -0.105776883015E+04   -0.28588E-02   -0.15250E-02  9285   0.727E-01    0.626E-01
DAV:   8    -0.105776874916E+04    0.80985E-04   -0.10337E-03  5490   0.374E-01
   1 F= -.10577687E+04 E0= -.10577531E+04  d E =-.313662E-01  mag=    -0.1776

 magnetization (x)
# of ion       s       p       d       f       tot
   21       -0.030   0.005  -0.110  -3.052  -3.186
   22        0.019  -0.012   0.097   3.073   3.177
   23        0.019  -0.012   0.097   3.073   3.177
   24       -0.030   0.005  -0.110  -3.052  -3.186
```

| Spin | Highest filled level (eV) | Lowest empty level (eV) |
| --- | --- | --- |
| 1 | 8.8243 | 8.8790 |
| 2 | 8.8163 | 8.8658 |

The number of filled bands differs between k-points. A band crosses the Fermi level on this mesh, so there is no gap.

### HSE06

```
ENCUT = 500
LASPH = True
LMAXMIX = 6
EDIFF = 0.00024000000000000003
ISMEAR = 0
SIGMA = 0.1
ISPIN = 2
GGA = PE
LHFCALC = True
HFSCREEN = 0.20787
PRECFOCK = Fast
ISTART = 1
ICHARG = 0
```

```
DAV:  38    -0.204423550236E+03   -0.25908E-03   -0.53444E-04  4635   0.158E-01    0.182E-01
DAV:  39    -0.204423775238E+03   -0.22500E-03   -0.45576E-04  4485   0.154E-01
   1 F= -.20442378E+03 E0= -.20441655E+03  d E =-.144411E-01  mag=    -2.2476

 magnetization (x)
# of ion       s       p       d       f       tot
   21       -0.025  -0.011  -0.173  -2.286  -2.495
   22       -0.001  -0.005  -0.007   1.951   1.938
   23       -0.001  -0.005  -0.007   1.951   1.938
   24       -0.025  -0.011  -0.173  -2.286  -2.495
```

| Spin | Highest filled level (eV) | Lowest empty level (eV) |
| --- | --- | --- |
| 1 | 8.6237 | 9.0730 |
| 2 | 8.8673 | 8.9914 |

The number of filled bands differs between k-points. A band crosses the Fermi level on this mesh, so there is no gap.

### Matching

Every run is a metal, so the gap fixes no U.

Uranium's mean moment is 2.233 μB with no U and 2.119 in HSE06. No U of the scan brings that mean nearer, so none matches, and 0 is taken as the nearest. Taken one by one, 2 of the 4 atoms do meet HSE06's moment at some U.

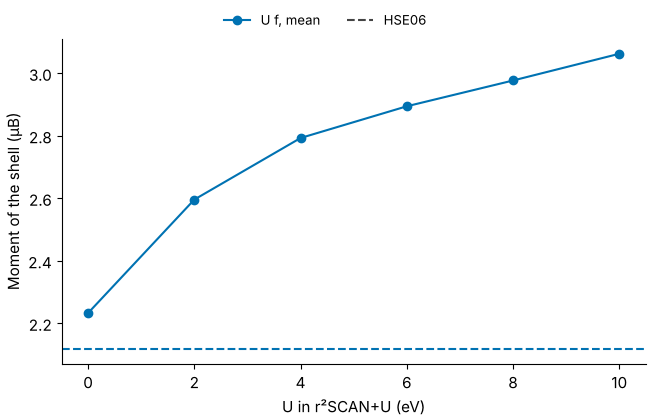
The open shell's moment in r²SCAN+U against U. The dashed lines are HSE06's values on the same cell and k-mesh.

## The U that is adopted

All of this crystal's polymorphs share one U for each element, so that their results can be compared. It was fixed on polymorph F1, and is rounded to 0.1 eV. Uranium takes a U of 0, since none brings its mean moment nearer to HSE06's.

| Element | U (eV) | Fixed by |
| --- | --- | --- |
| U | 0.0 | HSE06's moment |

## Wall times of this state's runs

```
VASP, r²SCAN+U at U = 4 eV, begun from free atoms: 24 atoms, 2×2×2 k-mesh, 367 s with any restarts, on 60 CPU cores (AMD EPYC)
VASP, r²SCAN+U at U = 2 eV, begun from another U's orbitals: 24 atoms, 2×2×2 k-mesh, 365 s with any restarts, on 60 CPU cores (AMD EPYC)
VASP, r²SCAN+U at U = 0 eV, begun from another U's orbitals: 24 atoms, 2×2×2 k-mesh, 226 s with any restarts, on 60 CPU cores (AMD EPYC)
VASP, r²SCAN+U at U = 6 eV, begun from another U's orbitals: 24 atoms, 2×2×2 k-mesh, 143 s with any restarts, on 60 CPU cores (AMD EPYC)
VASP, r²SCAN+U at U = 8 eV, begun from another U's orbitals: 24 atoms, 2×2×2 k-mesh, 131 s with any restarts, on 60 CPU cores (AMD EPYC)
VASP, r²SCAN+U at U = 10 eV, begun from another U's orbitals: 24 atoms, 2×2×2 k-mesh, 102 s with any restarts, on 60 CPU cores (AMD EPYC)
VASP, HSE06, begun from r²SCAN+U's orbitals: 24 atoms, 2×2×2 k-mesh, 7226 s with any restarts, on 60 CPU cores (AMD EPYC)
```

## Limits

The open shells' moments start with some opposed to the others. That need not be the lowest spin order, so gaps in another order or on another k-mesh will differ. There is no spin–orbit coupling, and the atoms are held where r²SCAN+rVV10 put them. The runs leave out rVV10. A U belongs to the projectors on which it acts, here those of VASP's PAW file U, and doesn't carry over to another code or another PAW file. An open f shell can have several metastable orbital fillings, which weren't searched, and its moment here is of spin alone. Plain r²SCAN makes this state a metal. Uranium's mean moment is 2.233 μB with no U and 2.119 in HSE06. No U of the scan brings that mean nearer, so none matches, and 0 is taken as the nearest. Taken one by one, 2 of the 4 atoms do meet HSE06's moment at some U. HSE06's net moment, -2.25 μB per cell, lies outside the -0.59 to -0.14 of the runs compared with it, so it may be in another magnetic or orbital state. A first try of this comparison gave no result, so the runs shown have a looser tolerance, and their wall times leave that try out. It had reached a lower energy at U = 4 eV, so the scan's state isn't the lowest. The linear response of uranium (atom 23) in 24 atoms has no result, as its runs didn't finish. Uranium's adopted U is unusually low for such a shell, so it's in doubt.
